# Thermal conductivity of the lattice: CeTm3Ga2, polymorph F1

CeTm3Ga2 is treated as an alloy, with no charges.

The phonons here are calculated in the learned interatomic potential that was used for the structure search.

Phonons carry heat in two ways. Each mode travels as a particle until it is scattered, which gives κ = Σ c·v·v·τ/V from its heat capacity c, group velocity v and lifetime τ. Where branches lie closer together than their widths, heat also passes between them like a wave. That second part, the coherence, comes from the terms of the Green–Kubo formula that join two different branches at one wave vector, each weighted by a Lorentzian of their difference in frequency with the sum of their widths. It is negligible in simple crystals, but its share grows with temperature, and it can dominate in large or soft cells. Both need the modes' widths, and so the cubic part of the energy.

Polymorph F1 is an ensemble of orderings. The values are for ordering F1-1 (P2_1/m, 24 atoms) and ordering F1-50 (P1, 48 atoms), which stand for 64% and 35% of its weight at 300 K, each for itself and for any uncalculated orderings that are assigned to it. Its values are their averages with those weights, scaled to add up to one, at every temperature, and a spread is their weighted standard deviation. Each is a periodic ordering, so disorder within a crystal isn't included.

## Ordering F1-1

The structure (24 atoms in the primitive cell) is at rest in the potential, and its harmonic constants come from a supercell of 1632 atoms.

### How anharmonic it is

Six supercells were drawn at each temperature from the harmonic phonons' own distribution of displacements, with zero-point motion and without modes under 0.3 THz. The measure is the rms of the force that the harmonic constants miss, over the rms of the whole force. The test's supercell is smaller than the phonons', and has harmonic constants of its own. Perturbation theory is taken here to be rough where that passes 0.4.

| T (K) | All atoms | Ga | Ce | Tm |
| --- | --- | --- | --- | --- |
| 100 | 0.134 | 0.133 | 0.160 | 0.128 |
| 300 | 0.234 | 0.240 | 0.273 | 0.219 |
| 600 | 0.338 | 0.335 | 0.450 | 0.301 |

### Third-order force constants

Each atom of the primitive cell was moved by ±0.03 Å along each axis, together with each atom within 6.16 Å of it, in a supercell of 96 atoms. That took 37,440 supercells. From the force F on a third atom, Φ = −[F(+,+) − F(+,−) − F(−,+) + F(−,−)]/(4h²), where h is the step. The constants were kept for the 24,720 ordered sets of three atoms, the first in the primitive cell, that all lie within that range of one another. They should not depend on the order of the three, and averaging over the orders changed them by 3.71%. They should also sum to zero over any one atom, since moving the whole crystal costs nothing. The cut-off breaks that rule slightly, and restoring it changed them by 3.32%.

### Widths

A mode decays into two others, or merges with one, at a rate given by the golden rule, and its width is that rate over 2π. The sum runs over a mesh of 264 wave vectors, of which 84 are distinct, with tetrahedra for the conservation of energy. Natural isotopes add a width that doesn't depend on temperature. Widths here are full widths in THz, and a lifetime is τ = 1/(2π × width). These are the optical modes at Γ. The rule fails for a mode that is wider than its frequency, and overstates the isotopes' width in a flat branch.

| Mode | THz | Width at 100 K | 300 K | 600 K | From isotopes | Lifetime at 300 K (ps) |
| --- | --- | --- | --- | --- | --- | --- |
| 4 | 0.79 | 0.0122 | 0.0398 | 0.0803 | 0.0000 | 4.00 |
| 5 | 0.96 | 0.0325 | 0.1027 | 0.2065 | 0.0000 | 1.55 |
| 6 | 1.16 | 0.0171 | 0.0551 | 0.1111 | 0.0000 | 2.89 |
| 7 | 1.17 | 0.0105 | 0.0342 | 0.0690 | 0.0000 | 4.65 |
| 8 | 1.44 | 0.0087 | 0.0285 | 0.0575 | 0.0000 | 5.58 |
| 9 | 1.45 | 0.0105 | 0.0338 | 0.0681 | 0.0000 | 4.70 |
| 10 | 1.59 | 0.0066 | 0.0214 | 0.0432 | 0.0000 | 7.43 |
| 11 | 1.65 | 0.0090 | 0.0291 | 0.0586 | 0.0000 | 5.47 |
| 12 | 1.67 | 0.0160 | 0.0526 | 0.1062 | 0.0000 | 3.02 |
| 13 | 1.71 | 0.0209 | 0.0679 | 0.1369 | 0.0000 | 2.34 |
| 14 | 1.87 | 0.0096 | 0.0315 | 0.0635 | 0.0000 | 5.05 |
| 15 | 1.92 | 0.0211 | 0.0660 | 0.1325 | 0.0002 | 2.41 |
| 16 | 2.04 | 0.0223 | 0.0712 | 0.1433 | 0.0000 | 2.23 |
| 17 | 2.06 | 0.0385 | 0.1204 | 0.2418 | 0.0000 | 1.32 |
| 18 | 2.15 | 0.0291 | 0.0921 | 0.1852 | 0.0000 | 1.73 |
| 19 | 2.16 | 0.0128 | 0.0428 | 0.0864 | 0.0001 | 3.72 |
| 20 | 2.18 | 0.0133 | 0.0445 | 0.0899 | 0.0000 | 3.58 |
| 21 | 2.25 | 0.0201 | 0.0658 | 0.1328 | 0.0000 | 2.42 |
| 22 | 2.25 | 0.0246 | 0.0800 | 0.1614 | 0.0000 | 1.99 |
| 23 | 2.34 | 0.0119 | 0.0391 | 0.0790 | 0.0001 | 4.06 |
| 24 | 2.37 | 0.0254 | 0.0796 | 0.1598 | 0.0000 | 2.00 |
| 25 | 2.39 | 0.0186 | 0.0610 | 0.1231 | 0.0001 | 2.60 |
| 26 | 2.40 | 0.0150 | 0.0489 | 0.0986 | 0.0000 | 3.25 |
| 27 | 2.51 | 0.0177 | 0.0551 | 0.1105 | 0.0001 | 2.88 |
| 28 | 2.57 | 0.0213 | 0.0668 | 0.1342 | 0.0001 | 2.38 |
| 29 | 2.59 | 0.0265 | 0.0831 | 0.1669 | 0.0000 | 1.91 |
| 30 | 2.66 | 0.0270 | 0.0842 | 0.1691 | 0.0001 | 1.89 |
| 31 | 2.69 | 0.0135 | 0.0427 | 0.0857 | 0.0000 | 3.73 |
| 32 | 2.70 | 0.0204 | 0.0632 | 0.1268 | 0.0001 | 2.51 |
| 33 | 2.83 | 0.0298 | 0.0904 | 0.1811 | 0.0000 | 1.76 |
| 34 | 2.85 | 0.0195 | 0.0596 | 0.1193 | 0.0000 | 2.67 |
| 35 | 2.87 | 0.0197 | 0.0613 | 0.1230 | 0.0001 | 2.59 |
| 36 | 2.90 | 0.0182 | 0.0554 | 0.1110 | 0.0001 | 2.87 |
| 37 | 2.91 | 0.0183 | 0.0553 | 0.1108 | 0.0001 | 2.87 |
| 38 | 3.01 | 0.0318 | 0.1012 | 0.2037 | 0.0000 | 1.57 |
| 39 | 3.06 | 0.0271 | 0.0812 | 0.1624 | 0.0000 | 1.96 |
| 40 | 3.14 | 0.0191 | 0.0573 | 0.1147 | 0.0001 | 2.77 |
| 41 | 3.18 | 0.0188 | 0.0558 | 0.1114 | 0.0001 | 2.85 |
| 42 | 3.28 | 0.0255 | 0.0774 | 0.1549 | 0.0000 | 2.06 |
| 43 | 3.39 | 0.0270 | 0.0796 | 0.1590 | 0.0007 | 1.98 |
| 44 | 3.42 | 0.0261 | 0.0777 | 0.1553 | 0.0000 | 2.05 |
| 45 | 3.42 | 0.0252 | 0.0740 | 0.1477 | 0.0002 | 2.14 |
| 46 | 3.44 | 0.0419 | 0.1233 | 0.2462 | 0.0004 | 1.29 |
| 47 | 3.48 | 0.0259 | 0.0785 | 0.1572 | 0.0000 | 2.03 |
| 48 | 3.61 | 0.0333 | 0.0988 | 0.1975 | 0.0021 | 1.58 |
| 49 | 3.65 | 0.0413 | 0.1228 | 0.2454 | 0.0018 | 1.28 |
| 50 | 3.78 | 0.0396 | 0.1160 | 0.2314 | 0.0014 | 1.36 |
| 51 | 3.79 | 0.0392 | 0.1154 | 0.2303 | 0.0020 | 1.36 |
| 52 | 3.81 | 0.0497 | 0.1446 | 0.2883 | 0.0097 | 1.03 |
| 53 | 3.84 | 0.0569 | 0.1666 | 0.3325 | 0.0028 | 0.939 |
| 54 | 3.95 | 0.0425 | 0.1221 | 0.2432 | 0.0131 | 1.18 |
| 55 | 4.02 | 0.0383 | 0.1091 | 0.2171 | 0.0061 | 1.38 |
| 56 | 4.07 | 0.0387 | 0.1112 | 0.2215 | 0.0133 | 1.28 |
| 57 | 4.38 | 0.0710 | 0.2008 | 0.3992 | 0.0157 | 0.735 |
| 58 | 4.39 | 0.0655 | 0.1851 | 0.3680 | 0.0253 | 0.756 |
| 59 | 4.44 | 0.0290 | 0.0815 | 0.1619 | 0.0000 | 1.95 |
| 60 | 4.49 | 0.0292 | 0.0823 | 0.1636 | 0.0170 | 1.60 |
| 61 | 4.51 | 0.0234 | 0.0657 | 0.1306 | 0.0038 | 2.29 |
| 62 | 4.54 | 0.0412 | 0.1157 | 0.2298 | 0.0066 | 1.30 |
| 63 | 4.57 | 0.0287 | 0.0809 | 0.1607 | 0.0255 | 1.50 |
| 64 | 4.58 | 0.0293 | 0.0825 | 0.1640 | 0.0339 | 1.37 |
| 65 | 4.61 | 0.0393 | 0.1088 | 0.2160 | 0.0125 | 1.31 |
| 66 | 4.65 | 0.0372 | 0.1031 | 0.2045 | 0.0060 | 1.46 |
| 67 | 4.65 | 0.0291 | 0.0809 | 0.1605 | 0.0050 | 1.85 |
| 68 | 4.82 | 0.0280 | 0.0775 | 0.1537 | 0.0508 | 1.24 |
| 69 | 4.86 | 0.0292 | 0.0806 | 0.1599 | 0.0133 | 1.69 |
| 70 | 4.99 | 0.0256 | 0.0705 | 0.1399 | 0.0051 | 2.10 |
| 71 | 5.11 | 0.0311 | 0.0855 | 0.1696 | 0.1676 | 0.629 |
| 72 | 5.11 | 0.0320 | 0.0878 | 0.1741 | 0.1841 | 0.585 |

Over the whole mesh at 300 K, with the branches numbered by frequency and the means weighted by heat capacity:

| Branch | Mean THz | Heat capacity (kJ/(m³ K)) | Mean speed (km/s) | Mean width (THz) | Particle conductivity (mW/(m K)) |
| --- | --- | --- | --- | --- | --- |
| 1 | 0.73 | 23.3 | 0.808 | 0.0408 | 73.4 |
| 2 | 0.85 | 23.2 | 0.780 | 0.0400 | 112.7 |
| 3 | 1.00 | 23.2 | 0.717 | 0.0471 | 55.5 |
| 4 | 1.09 | 23.3 | 0.712 | 0.0484 | 47.4 |
| 5 | 1.20 | 23.3 | 0.632 | 0.0504 | 31.3 |
| 6 | 1.28 | 23.3 | 0.578 | 0.0480 | 21.3 |
| 7 | 1.38 | 23.3 | 0.552 | 0.0511 | 11.3 |
| 8 | 1.45 | 23.3 | 0.628 | 0.0500 | 21.2 |
| 9 | 1.54 | 23.3 | 0.623 | 0.0478 | 18.3 |
| 10 | 1.62 | 23.2 | 0.438 | 0.0514 | 6.4 |
| 11 | 1.68 | 23.2 | 0.439 | 0.0492 | 8.0 |
| 12 | 1.73 | 23.2 | 0.403 | 0.0495 | 8.5 |
| 13 | 1.79 | 23.2 | 0.388 | 0.0514 | 5.9 |
| 14 | 1.84 | 23.2 | 0.444 | 0.0519 | 7.5 |
| 15 | 1.89 | 23.2 | 0.358 | 0.0567 | 4.2 |
| 16 | 1.94 | 23.2 | 0.310 | 0.0588 | 2.8 |
| 17 | 1.99 | 23.2 | 0.338 | 0.0579 | 3.0 |
| 18 | 2.03 | 23.2 | 0.346 | 0.0570 | 3.8 |
| 19 | 2.08 | 23.2 | 0.365 | 0.0629 | 3.5 |
| 20 | 2.12 | 23.2 | 0.368 | 0.0630 | 3.6 |
| 21 | 2.16 | 23.1 | 0.390 | 0.0642 | 3.9 |
| 22 | 2.20 | 23.1 | 0.359 | 0.0692 | 3.0 |
| 23 | 2.25 | 23.1 | 0.372 | 0.0639 | 3.5 |
| 24 | 2.30 | 23.1 | 0.389 | 0.0625 | 3.7 |
| 25 | 2.34 | 23.1 | 0.340 | 0.0641 | 2.8 |
| 26 | 2.37 | 23.1 | 0.310 | 0.0632 | 2.4 |
| 27 | 2.41 | 23.1 | 0.304 | 0.0638 | 2.3 |
| 28 | 2.45 | 23.1 | 0.377 | 0.0622 | 4.0 |
| 29 | 2.50 | 23.1 | 0.340 | 0.0645 | 3.1 |
| 30 | 2.55 | 23.1 | 0.313 | 0.0675 | 2.5 |
| 31 | 2.60 | 23.0 | 0.302 | 0.0657 | 2.3 |
| 32 | 2.65 | 23.0 | 0.327 | 0.0663 | 2.5 |
| 33 | 2.70 | 23.0 | 0.341 | 0.0643 | 2.7 |
| 34 | 2.74 | 23.0 | 0.324 | 0.0648 | 2.4 |
| 35 | 2.79 | 23.0 | 0.343 | 0.0638 | 3.0 |
| 36 | 2.83 | 23.0 | 0.361 | 0.0667 | 2.9 |
| 37 | 2.89 | 23.0 | 0.332 | 0.0649 | 2.6 |
| 38 | 2.93 | 22.9 | 0.338 | 0.0665 | 2.8 |
| 39 | 2.99 | 22.9 | 0.426 | 0.0693 | 4.0 |
| 40 | 3.03 | 22.9 | 0.361 | 0.0691 | 2.9 |
| 41 | 3.10 | 22.9 | 0.425 | 0.0698 | 3.9 |
| 42 | 3.16 | 22.9 | 0.404 | 0.0700 | 3.3 |
| 43 | 3.21 | 22.9 | 0.435 | 0.0709 | 3.8 |
| 44 | 3.26 | 22.9 | 0.443 | 0.0727 | 4.0 |
| 45 | 3.34 | 22.8 | 0.351 | 0.0785 | 2.7 |
| 46 | 3.38 | 22.8 | 0.361 | 0.0804 | 2.6 |
| 47 | 3.48 | 22.8 | 0.158 | 0.1158 | 0.4 |
| 48 | 3.55 | 22.8 | 0.205 | 0.1168 | 0.6 |
| 49 | 3.62 | 22.7 | 0.216 | 0.1224 | 0.6 |
| 50 | 3.68 | 22.7 | 0.273 | 0.1188 | 1.0 |
| 51 | 3.75 | 22.7 | 0.161 | 0.1486 | 0.3 |
| 52 | 3.78 | 22.7 | 0.148 | 0.1562 | 0.2 |
| 53 | 3.89 | 22.6 | 0.127 | 0.1309 | 0.2 |
| 54 | 3.94 | 22.6 | 0.097 | 0.1472 | 0.1 |
| 55 | 3.99 | 22.6 | 0.099 | 0.1378 | 0.1 |
| 56 | 4.02 | 22.6 | 0.106 | 0.1337 | 0.1 |
| 57 | 4.35 | 22.5 | 0.049 | 0.2611 | 0.0 |
| 58 | 4.36 | 22.4 | 0.062 | 0.2397 | 0.0 |
| 59 | 4.49 | 22.4 | 0.083 | 0.1381 | 0.1 |
| 60 | 4.51 | 22.4 | 0.082 | 0.1273 | 0.1 |
| 61 | 4.55 | 22.4 | 0.111 | 0.1015 | 0.2 |
| 62 | 4.57 | 22.4 | 0.080 | 0.1154 | 0.1 |
| 63 | 4.59 | 22.4 | 0.109 | 0.1164 | 0.2 |
| 64 | 4.61 | 22.3 | 0.071 | 0.1234 | 0.1 |
| 65 | 4.63 | 22.3 | 0.119 | 0.1141 | 0.2 |
| 66 | 4.65 | 22.3 | 0.076 | 0.1075 | 0.1 |
| 67 | 4.69 | 22.3 | 0.089 | 0.1064 | 0.1 |
| 68 | 4.76 | 22.3 | 0.119 | 0.1054 | 0.3 |
| 69 | 4.84 | 22.2 | 0.105 | 0.0989 | 0.2 |
| 70 | 4.91 | 22.2 | 0.187 | 0.0950 | 0.5 |
| 71 | 5.12 | 22.1 | 0.036 | 0.3111 | 0.0 |
| 72 | 5.12 | 22.1 | 0.035 | 0.3231 | 0.0 |

The heat capacity comes to 1.65 MJ/(m³ K), and the last column to 0.535 W/(m K). The mean mode moves at 0.32 km/s and has a width of 0.091 THz, against a mean spacing between branches of 5.14/72 = 0.071 THz. Weighted by the particle conductivity, the median speed is 1.53 km/s, the median lifetime 6.6 ps and the median mean free path 11 nm.

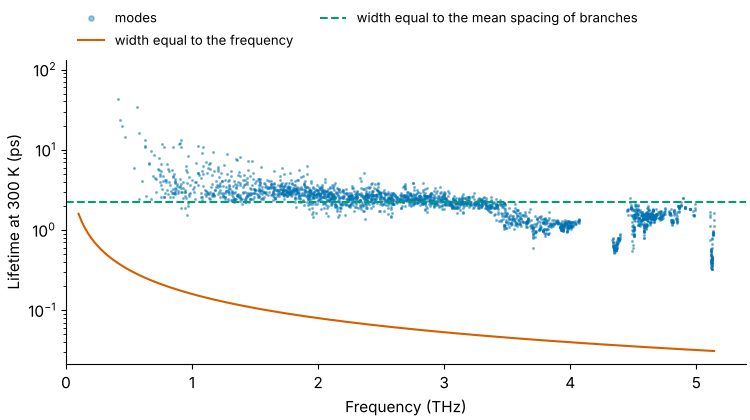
The lifetimes at 300 K of 2,500 modes of ordering F1-1, picked at random from the mesh's distinct wave vectors. Modes below the dashed line overlap their neighbours, as do some above it where branches crowd. Below the solid line a mode would hardly oscillate, and none of those drawn lies there.

### The conductivity

Conductivities are in W/(m K). x, y and z are the Cartesian axes in which the conventional cell's unit vectors are a = (1.000, 0.000, −0.001), b = (0.000, 1.000, 0.000), c = (−0.050, 0.000, 0.999).

| T (K) | xx | yy | zz | yz | xz | xy | Mean as particles | Mean between branches | Mean in total | Width ÷ frequency, capped at 100%, mean by heat capacity |
| --- | --- | --- | --- | --- | --- | --- | --- | --- | --- | --- |
| 50 | 4.291 | 4.448 | 2.831 | 0.000 | −0.029 | 0.000 | 3.768 | 0.088 | 3.856 | 0.4% |
| 100 | 1.984 | 2.127 | 1.358 | 0.000 | −0.007 | 0.000 | 1.669 | 0.154 | 1.823 | 0.9% |
| 150 | 1.367 | 1.479 | 0.957 | 0.000 | −0.004 | 0.000 | 1.086 | 0.182 | 1.268 | 1.4% |
| 200 | 1.077 | 1.171 | 0.768 | 0.000 | −0.004 | 0.000 | 0.807 | 0.198 | 1.005 | 1.9% |
| 300 | 0.796 | 0.870 | 0.585 | 0.000 | −0.003 | 0.000 | 0.535 | 0.215 | 0.750 | 2.8% |
| 400 | 0.658 | 0.721 | 0.496 | 0.000 | −0.002 | 0.000 | 0.400 | 0.224 | 0.625 | 3.7% |
| 500 | 0.575 | 0.631 | 0.443 | 0.000 | −0.002 | 0.000 | 0.320 | 0.230 | 0.550 | 4.7% |
| 600 | 0.520 | 0.571 | 0.407 | 0.000 | −0.002 | 0.000 | 0.267 | 0.233 | 0.499 | 5.6% |
| 750 | 0.464 | 0.509 | 0.371 | 0.000 | −0.002 | 0.000 | 0.213 | 0.235 | 0.448 | 7.0% |
| 900 | 0.426 | 0.467 | 0.346 | 0.000 | −0.002 | 0.000 | 0.178 | 0.235 | 0.413 | 8.4% |

At 300 K the principal values are 0.585, 0.796 and 0.870, and the terms between branches give 29% of the mean. From 300 to 600 K the mean goes as T to the power −0.59, where particles with a classical heat capacity would give −1. The value at 50 K hangs on few modes, and is the least sure.

With the heat capacity C, the mean conductivity gives the diffusivity κ/C, which sets how fast a change of temperature spreads, and the effusivity √(κC), which sets how much heat a surface takes up.

| T (K) | κ (W/(m K)) | C (MJ/(m³ K)) | Diffusivity (mm²/s) | Effusivity (W √s/(m² K)) |
| --- | --- | --- | --- | --- |
| 100 | 1.82 | 1.40 | 1.30 | 1600 |
| 300 | 0.750 | 1.65 | 0.456 | 1110 |
| 600 | 0.499 | 1.67 | 0.298 | 910 |

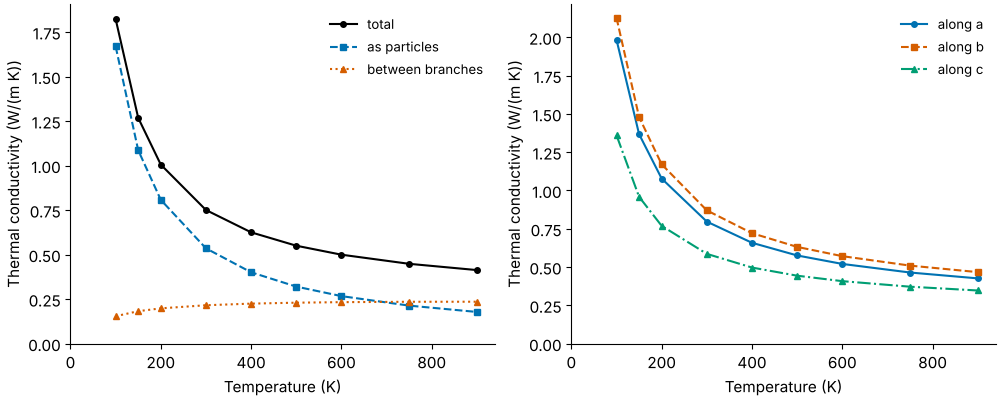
The lattice's thermal conductivity of ordering F1-1, from the first run (on a mesh, with Lorentzian lines), as the mean over directions with its two parts (left), and in total along the conventional cell's axes (right).

### Which phonons carry it

| Frequency (THz) | Particle conductivity at 300 K (mW/(m K)) |
| --- | --- |
| 0.00 to 0.26 | 0.0 |
| 0.26 to 0.51 | 102.3 |
| 0.51 to 0.77 | 94.7 |
| 0.77 to 1.03 | 78.0 |
| 1.03 to 1.29 | 58.1 |
| 1.29 to 1.54 | 53.9 |
| 1.54 to 1.80 | 32.8 |
| 1.80 to 2.06 | 23.4 |
| 2.06 to 2.31 | 20.1 |
| 2.31 to 2.57 | 17.3 |
| 2.57 to 2.83 | 14.0 |
| 2.83 to 3.08 | 15.8 |
| 3.08 to 3.34 | 16.0 |
| 3.34 to 3.60 | 4.3 |
| 3.60 to 3.86 | 1.7 |
| 3.86 to 4.11 | 0.5 |
| 4.11 to 4.37 | 0.0 |
| 4.37 to 4.63 | 0.8 |
| 4.63 to 4.88 | 1.0 |
| 4.88 to 5.14 | 0.3 |

| Mean free path up to (nm) | Share of the particle conductivity |
| --- | --- |
| 0.24 | 0.3% |
| 0.48 | 1.3% |
| 0.96 | 6.2% |
| 1.9 | 23.0% |
| 3.9 | 33.0% |
| 7.7 | 43.9% |
| 15 | 55.8% |
| 31 | 70.3% |
| 62 | 84.8% |

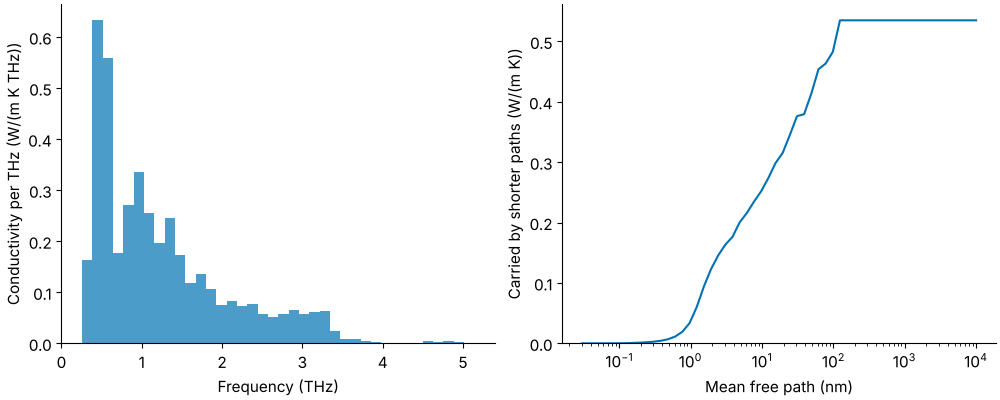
Which phonons of ordering F1-1 carry the particle part of the conductivity at 300 K, by frequency (left) and accumulated over mean free path (right). Half of it comes from under 1.0 THz, and half from paths shorter than 11 nm.

Walls a distance L apart add a rate of about v/L to each mode. This is the mean conductivity with them, taking the terms between branches as unchanged, beside that of an isotopically pure crystal.

| T (K) | Large crystal | L = 10 nm | L = 30 nm | L = 100 nm | L = 1,000 nm | No isotopes |
| --- | --- | --- | --- | --- | --- | --- |
| 100 | 1.82 | 0.662 | 0.936 | 1.25 | 1.69 | 1.83 |
| 300 | 0.750 | 0.481 | 0.571 | 0.658 | 0.736 | 0.751 |
| 600 | 0.499 | 0.394 | 0.437 | 0.472 | 0.496 | 0.500 |

### Convergence

At 300 K, as means over directions in W/(m K):

| Run | Wave vectors | Range of the constants (Å) | As particles | Between branches | Total |
| --- | --- | --- | --- | --- | --- |
| Main | 264 | 6.16 | 0.535 | 0.215 | 0.750 |
| Coarser mesh | 108 | 6.16 | 0.497 | 0.213 | 0.710 |
| Coarser mesh and shorter range | 108 | 5.04 | 0.608 | 0.209 | 0.817 |

The runs' differences give an error bar on the mean at 300 K. Where the finer mesh gives more, what a mesh misses is taken to go as its spacing.

| Source | Arithmetic | Change (W/(m K)) |
| --- | --- | --- |
| Mesh, carried on to an endless one | (0.750 − 0.710)/(∛(264/108) − 1) | 0.115 |
| Range of the constants | 0.817 − 0.710 | 0.107 |

The root of the sum of their squares is 0.157 W/(m K).

A finite mesh misses the longest sound waves, and relaxation times treat collisions that keep the crystal momentum as if they resisted the flow. Both tend to make the value too low, and leaving out four-phonon scattering and defects makes it too high.

## Ordering F1-50

The structure (48 atoms in the primitive cell) is at rest in the potential, and its harmonic constants come from a supercell of 1680 atoms.

### How anharmonic it is

Six supercells were drawn at each temperature from the harmonic phonons' own distribution of displacements, with zero-point motion and without modes under 0.3 THz. The measure is the rms of the force that the harmonic constants miss, over the rms of the whole force. The test's supercell is smaller than the phonons', and has harmonic constants of its own. Perturbation theory is taken here to be rough where that passes 0.4.

| T (K) | All atoms | Tm | Ce | Ga |
| --- | --- | --- | --- | --- |
| 100 | 0.148 | 0.140 | 0.178 | 0.145 |
| 300 | 0.244 | 0.218 | 0.312 | 0.245 |
| 600 | 0.333 | 0.311 | 0.404 | 0.331 |

### Third-order force constants

Each atom of the primitive cell was moved by ±0.03 Å along each axis, together with each atom within 6.14 Å of it, in a supercell of 144 atoms. That took 74,088 supercells. From the force F on a third atom, Φ = −[F(+,+) − F(+,−) − F(−,+) + F(−,−)]/(4h²), where h is the step. The constants were kept for the 41,916 ordered sets of three atoms, the first in the primitive cell, that all lie within that range of one another. They should not depend on the order of the three, and averaging over the orders changed them by 3.76%. They should also sum to zero over any one atom, since moving the whole crystal costs nothing. The cut-off breaks that rule slightly, and restoring it changed them by 3.44%.

### Widths

A mode decays into two others, or merges with one, at a rate given by the golden rule, and its width is that rate over 2π. The sum runs over a mesh of 90 wave vectors, of which 46 are distinct, with tetrahedra for the conservation of energy. Natural isotopes add a width that doesn't depend on temperature. Widths here are full widths in THz, and a lifetime is τ = 1/(2π × width). These are the optical modes at Γ. The rule fails for a mode that is wider than its frequency, and overstates the isotopes' width in a flat branch.

| Mode | THz | Width at 100 K | 300 K | 600 K | From isotopes | Lifetime at 300 K (ps) |
| --- | --- | --- | --- | --- | --- | --- |
| 4 | 0.74 | 0.0135 | 0.0437 | 0.0882 | 0.0000 | 3.64 |
| 5 | 0.90 | 0.0231 | 0.0737 | 0.1483 | 0.0000 | 2.16 |
| 6 | 1.04 | 0.0167 | 0.0543 | 0.1095 | 0.0000 | 2.93 |
| 7 | 1.11 | 0.0157 | 0.0510 | 0.1028 | 0.0000 | 3.12 |
| 8 | 1.15 | 0.0111 | 0.0363 | 0.0732 | 0.0000 | 4.39 |
| 9 | 1.18 | 0.0206 | 0.0666 | 0.1343 | 0.0000 | 2.39 |
| 10 | 1.20 | 0.0199 | 0.0662 | 0.1337 | 0.0000 | 2.40 |
| 11 | 1.24 | 0.0205 | 0.0662 | 0.1334 | 0.0000 | 2.40 |
| 12 | 1.28 | 0.0189 | 0.0607 | 0.1223 | 0.0000 | 2.62 |
| 13 | 1.30 | 0.0196 | 0.0628 | 0.1265 | 0.0000 | 2.53 |
| 14 | 1.33 | 0.0167 | 0.0536 | 0.1079 | 0.0000 | 2.97 |
| 15 | 1.37 | 0.0170 | 0.0547 | 0.1101 | 0.0000 | 2.91 |
| 16 | 1.40 | 0.0210 | 0.0677 | 0.1363 | 0.0000 | 2.35 |
| 17 | 1.43 | 0.0185 | 0.0592 | 0.1192 | 0.0000 | 2.69 |
| 18 | 1.58 | 0.0104 | 0.0332 | 0.0669 | 0.0000 | 4.79 |
| 19 | 1.61 | 0.0099 | 0.0321 | 0.0647 | 0.0000 | 4.96 |
| 20 | 1.63 | 0.0219 | 0.0707 | 0.1423 | 0.0000 | 2.25 |
| 21 | 1.67 | 0.0216 | 0.0694 | 0.1398 | 0.0000 | 2.29 |
| 22 | 1.71 | 0.0198 | 0.0642 | 0.1294 | 0.0000 | 2.48 |
| 23 | 1.75 | 0.0218 | 0.0702 | 0.1413 | 0.0000 | 2.27 |
| 24 | 1.75 | 0.0227 | 0.0727 | 0.1463 | 0.0000 | 2.19 |
| 25 | 1.81 | 0.0172 | 0.0555 | 0.1118 | 0.0000 | 2.87 |
| 26 | 1.83 | 0.0134 | 0.0432 | 0.0870 | 0.0000 | 3.68 |
| 27 | 1.84 | 0.0180 | 0.0585 | 0.1181 | 0.0000 | 2.72 |
| 28 | 1.85 | 0.0179 | 0.0579 | 0.1166 | 0.0000 | 2.75 |
| 29 | 1.90 | 0.0191 | 0.0617 | 0.1243 | 0.0000 | 2.58 |
| 30 | 1.90 | 0.0206 | 0.0651 | 0.1310 | 0.0000 | 2.44 |
| 31 | 1.94 | 0.0212 | 0.0678 | 0.1366 | 0.0001 | 2.34 |
| 32 | 1.98 | 0.0277 | 0.0867 | 0.1743 | 0.0000 | 1.83 |
| 33 | 2.01 | 0.0189 | 0.0603 | 0.1214 | 0.0000 | 2.64 |
| 34 | 2.04 | 0.0193 | 0.0615 | 0.1237 | 0.0000 | 2.59 |
| 35 | 2.07 | 0.0196 | 0.0629 | 0.1267 | 0.0000 | 2.53 |
| 36 | 2.09 | 0.0174 | 0.0561 | 0.1130 | 0.0000 | 2.83 |
| 37 | 2.10 | 0.0205 | 0.0654 | 0.1315 | 0.0000 | 2.43 |
| 38 | 2.13 | 0.0169 | 0.0548 | 0.1105 | 0.0000 | 2.90 |
| 39 | 2.14 | 0.0192 | 0.0612 | 0.1233 | 0.0000 | 2.60 |
| 40 | 2.16 | 0.0204 | 0.0666 | 0.1344 | 0.0000 | 2.39 |
| 41 | 2.16 | 0.0223 | 0.0709 | 0.1427 | 0.0000 | 2.24 |
| 42 | 2.18 | 0.0204 | 0.0651 | 0.1311 | 0.0001 | 2.44 |
| 43 | 2.19 | 0.0240 | 0.0763 | 0.1536 | 0.0000 | 2.08 |
| 44 | 2.22 | 0.0180 | 0.0585 | 0.1179 | 0.0000 | 2.72 |
| 45 | 2.27 | 0.0225 | 0.0724 | 0.1457 | 0.0000 | 2.20 |
| 46 | 2.27 | 0.0226 | 0.0737 | 0.1486 | 0.0000 | 2.16 |
| 47 | 2.34 | 0.0191 | 0.0620 | 0.1251 | 0.0000 | 2.56 |
| 48 | 2.35 | 0.0286 | 0.0897 | 0.1801 | 0.0001 | 1.77 |
| 49 | 2.39 | 0.0207 | 0.0657 | 0.1321 | 0.0001 | 2.42 |
| 50 | 2.41 | 0.0197 | 0.0625 | 0.1256 | 0.0001 | 2.55 |
| 51 | 2.42 | 0.0177 | 0.0561 | 0.1129 | 0.0000 | 2.83 |
| 52 | 2.42 | 0.0177 | 0.0560 | 0.1126 | 0.0001 | 2.84 |
| 53 | 2.44 | 0.0208 | 0.0657 | 0.1322 | 0.0001 | 2.42 |
| 54 | 2.46 | 0.0212 | 0.0663 | 0.1333 | 0.0001 | 2.40 |
| 55 | 2.48 | 0.0207 | 0.0641 | 0.1287 | 0.0001 | 2.48 |
| 56 | 2.51 | 0.0240 | 0.0745 | 0.1495 | 0.0001 | 2.14 |
| 57 | 2.51 | 0.0251 | 0.0783 | 0.1573 | 0.0001 | 2.03 |
| 58 | 2.56 | 0.0263 | 0.0823 | 0.1653 | 0.0001 | 1.93 |
| 59 | 2.58 | 0.0196 | 0.0608 | 0.1220 | 0.0001 | 2.62 |
| 60 | 2.61 | 0.0187 | 0.0584 | 0.1172 | 0.0000 | 2.72 |
| 61 | 2.61 | 0.0219 | 0.0685 | 0.1377 | 0.0000 | 2.32 |
| 62 | 2.64 | 0.0256 | 0.0800 | 0.1607 | 0.0001 | 1.99 |
| 63 | 2.65 | 0.0197 | 0.0611 | 0.1226 | 0.0001 | 2.60 |
| 64 | 2.65 | 0.0188 | 0.0586 | 0.1177 | 0.0001 | 2.71 |
| 65 | 2.69 | 0.0211 | 0.0654 | 0.1313 | 0.0001 | 2.43 |
| 66 | 2.72 | 0.0177 | 0.0551 | 0.1106 | 0.0001 | 2.88 |
| 67 | 2.74 | 0.0223 | 0.0687 | 0.1378 | 0.0001 | 2.31 |
| 68 | 2.79 | 0.0190 | 0.0584 | 0.1171 | 0.0001 | 2.72 |
| 69 | 2.82 | 0.0236 | 0.0726 | 0.1456 | 0.0000 | 2.19 |
| 70 | 2.83 | 0.0226 | 0.0690 | 0.1382 | 0.0000 | 2.31 |
| 71 | 2.85 | 0.0197 | 0.0603 | 0.1209 | 0.0001 | 2.64 |
| 72 | 2.89 | 0.0273 | 0.0830 | 0.1663 | 0.0001 | 1.91 |
| 73 | 2.89 | 0.0262 | 0.0796 | 0.1594 | 0.0001 | 2.00 |
| 74 | 2.92 | 0.0248 | 0.0753 | 0.1508 | 0.0001 | 2.11 |
| 75 | 2.94 | 0.0230 | 0.0703 | 0.1410 | 0.0001 | 2.26 |
| 76 | 2.98 | 0.0255 | 0.0778 | 0.1559 | 0.0001 | 2.04 |
| 77 | 3.01 | 0.0280 | 0.0851 | 0.1704 | 0.0001 | 1.87 |
| 78 | 3.01 | 0.0281 | 0.0858 | 0.1719 | 0.0001 | 1.85 |
| 79 | 3.03 | 0.0271 | 0.0823 | 0.1648 | 0.0001 | 1.93 |
| 80 | 3.04 | 0.0263 | 0.0803 | 0.1609 | 0.0001 | 1.98 |
| 81 | 3.06 | 0.0246 | 0.0742 | 0.1485 | 0.0001 | 2.14 |
| 82 | 3.09 | 0.0267 | 0.0806 | 0.1612 | 0.0001 | 1.97 |
| 83 | 3.13 | 0.0253 | 0.0763 | 0.1527 | 0.0001 | 2.08 |
| 84 | 3.15 | 0.0251 | 0.0752 | 0.1505 | 0.0001 | 2.11 |
| 85 | 3.21 | 0.0257 | 0.0766 | 0.1531 | 0.0001 | 2.08 |
| 86 | 3.27 | 0.0289 | 0.0873 | 0.1748 | 0.0000 | 1.82 |
| 87 | 3.34 | 0.0250 | 0.0745 | 0.1490 | 0.0001 | 2.13 |
| 88 | 3.35 | 0.0269 | 0.0799 | 0.1596 | 0.0002 | 1.99 |
| 89 | 3.37 | 0.0270 | 0.0809 | 0.1619 | 0.0001 | 1.96 |
| 90 | 3.40 | 0.0276 | 0.0814 | 0.1626 | 0.0001 | 1.95 |
| 91 | 3.43 | 0.0296 | 0.0891 | 0.1783 | 0.0001 | 1.79 |
| 92 | 3.45 | 0.0373 | 0.1107 | 0.2212 | 0.0018 | 1.41 |
| 93 | 3.47 | 0.0279 | 0.0829 | 0.1657 | 0.0006 | 1.91 |
| 94 | 3.51 | 0.0272 | 0.0803 | 0.1604 | 0.0003 | 1.97 |
| 95 | 3.53 | 0.0253 | 0.0750 | 0.1498 | 0.0005 | 2.11 |
| 96 | 3.59 | 0.0454 | 0.1348 | 0.2695 | 0.0012 | 1.17 |
| 97 | 3.65 | 0.0419 | 0.1234 | 0.2464 | 0.0080 | 1.21 |
| 98 | 3.67 | 0.0360 | 0.1052 | 0.2098 | 0.0027 | 1.48 |
| 99 | 3.71 | 0.0467 | 0.1375 | 0.2746 | 0.0061 | 1.11 |
| 100 | 3.74 | 0.0457 | 0.1345 | 0.2686 | 0.0089 | 1.11 |
| 101 | 3.78 | 0.0421 | 0.1233 | 0.2461 | 0.0099 | 1.19 |
| 102 | 3.80 | 0.0419 | 0.1229 | 0.2453 | 0.0120 | 1.18 |
| 103 | 3.81 | 0.0458 | 0.1341 | 0.2677 | 0.0108 | 1.10 |
| 104 | 3.82 | 0.0430 | 0.1259 | 0.2513 | 0.0065 | 1.20 |
| 105 | 3.83 | 0.0440 | 0.1282 | 0.2556 | 0.0086 | 1.16 |
| 106 | 3.88 | 0.0438 | 0.1273 | 0.2538 | 0.0264 | 1.04 |
| 107 | 3.89 | 0.0446 | 0.1304 | 0.2602 | 0.0103 | 1.13 |
| 108 | 3.91 | 0.0438 | 0.1272 | 0.2536 | 0.0208 | 1.08 |
| 109 | 3.94 | 0.0426 | 0.1231 | 0.2453 | 0.0121 | 1.18 |
| 110 | 4.00 | 0.0422 | 0.1221 | 0.2434 | 0.0408 | 0.977 |
| 111 | 4.02 | 0.0389 | 0.1121 | 0.2234 | 0.0115 | 1.29 |
| 112 | 4.04 | 0.0449 | 0.1293 | 0.2575 | 0.0271 | 1.02 |
| 113 | 4.29 | 0.0411 | 0.1165 | 0.2316 | 0.0897 | 0.772 |
| 114 | 4.33 | 0.0382 | 0.1075 | 0.2137 | 0.0331 | 1.13 |
| 115 | 4.34 | 0.0425 | 0.1208 | 0.2404 | 0.0530 | 0.916 |
| 116 | 4.38 | 0.0308 | 0.0865 | 0.1719 | 0.0427 | 1.23 |
| 117 | 4.39 | 0.0464 | 0.1305 | 0.2593 | 0.0130 | 1.11 |
| 118 | 4.41 | 0.0359 | 0.1015 | 0.2018 | 0.0465 | 1.08 |
| 119 | 4.45 | 0.0360 | 0.1020 | 0.2028 | 0.0896 | 0.831 |
| 120 | 4.46 | 0.0403 | 0.1130 | 0.2244 | 0.0317 | 1.10 |
| 121 | 4.47 | 0.0337 | 0.0946 | 0.1880 | 0.0754 | 0.936 |
| 122 | 4.49 | 0.0350 | 0.0986 | 0.1959 | 0.0394 | 1.15 |
| 123 | 4.53 | 0.0306 | 0.0862 | 0.1714 | 0.0331 | 1.33 |
| 124 | 4.55 | 0.0428 | 0.1196 | 0.2376 | 0.0009 | 1.32 |
| 125 | 4.56 | 0.0316 | 0.0887 | 0.1762 | 0.0679 | 1.02 |
| 126 | 4.57 | 0.0330 | 0.0923 | 0.1834 | 0.0856 | 0.894 |
| 127 | 4.60 | 0.0391 | 0.1096 | 0.2177 | 0.0640 | 0.917 |
| 128 | 4.63 | 0.0295 | 0.0822 | 0.1632 | 0.0735 | 1.02 |
| 129 | 4.66 | 0.0275 | 0.0772 | 0.1533 | 0.1302 | 0.767 |
| 130 | 4.68 | 0.0315 | 0.0881 | 0.1749 | 0.0040 | 1.73 |
| 131 | 4.69 | 0.0316 | 0.0883 | 0.1753 | 0.1323 | 0.721 |
| 132 | 4.71 | 0.0357 | 0.0999 | 0.1984 | 0.0112 | 1.43 |
| 133 | 4.72 | 0.0328 | 0.0913 | 0.1813 | 0.0151 | 1.50 |
| 134 | 4.74 | 0.0299 | 0.0831 | 0.1649 | 0.0069 | 1.77 |
| 135 | 4.79 | 0.0314 | 0.0873 | 0.1733 | 0.0010 | 1.80 |
| 136 | 4.80 | 0.0302 | 0.0837 | 0.1660 | 0.0001 | 1.90 |
| 137 | 4.82 | 0.0276 | 0.0767 | 0.1522 | 0.0115 | 1.80 |
| 138 | 4.83 | 0.0278 | 0.0770 | 0.1529 | 0.0147 | 1.73 |
| 139 | 4.89 | 0.0307 | 0.0853 | 0.1692 | 0.0044 | 1.78 |
| 140 | 4.92 | 0.0313 | 0.0865 | 0.1715 | 0.0500 | 1.17 |
| 141 | 4.95 | 0.0306 | 0.0846 | 0.1677 | 0.0276 | 1.42 |
| 142 | 4.97 | 0.0311 | 0.0861 | 0.1707 | 0.0512 | 1.16 |
| 143 | 5.03 | 0.0282 | 0.0779 | 0.1545 | 0.1112 | 0.842 |
| 144 | 5.20 | 0.0415 | 0.1139 | 0.2257 | 0.0000 | 1.40 |

Over the whole mesh at 300 K, with the branches numbered by frequency and the means weighted by heat capacity:

| Branch | Mean THz | Heat capacity (kJ/(m³ K)) | Mean speed (km/s) | Mean width (THz) | Particle conductivity (mW/(m K)) |
| --- | --- | --- | --- | --- | --- |
| 1 | 0.57 | 11.5 | 0.987 | 0.0311 | 54.7 |
| 2 | 0.68 | 11.5 | 1.014 | 0.0326 | 79.0 |
| 3 | 0.77 | 11.5 | 0.688 | 0.0382 | 22.9 |
| 4 | 0.86 | 11.6 | 0.612 | 0.0436 | 21.0 |
| 5 | 0.94 | 11.6 | 0.631 | 0.0480 | 10.0 |
| 6 | 1.01 | 11.6 | 0.572 | 0.0545 | 9.3 |
| 7 | 1.09 | 11.6 | 0.587 | 0.0530 | 7.1 |
| 8 | 1.14 | 11.6 | 0.475 | 0.0532 | 4.6 |
| 9 | 1.19 | 11.6 | 0.464 | 0.0551 | 4.2 |
| 10 | 1.23 | 11.6 | 0.457 | 0.0546 | 4.1 |
| 11 | 1.27 | 11.6 | 0.442 | 0.0555 | 3.5 |
| 12 | 1.31 | 11.6 | 0.406 | 0.0544 | 2.8 |
| 13 | 1.36 | 11.6 | 0.467 | 0.0536 | 4.0 |
| 14 | 1.39 | 11.6 | 0.426 | 0.0533 | 3.1 |
| 15 | 1.44 | 11.6 | 0.461 | 0.0533 | 4.6 |
| 16 | 1.47 | 11.6 | 0.409 | 0.0549 | 2.7 |
| 17 | 1.51 | 11.6 | 0.384 | 0.0586 | 2.2 |
| 18 | 1.55 | 11.6 | 0.383 | 0.0559 | 3.1 |
| 19 | 1.59 | 11.6 | 0.401 | 0.0533 | 2.8 |
| 20 | 1.63 | 11.6 | 0.348 | 0.0547 | 2.2 |
| 21 | 1.67 | 11.6 | 0.320 | 0.0534 | 1.6 |
| 22 | 1.70 | 11.6 | 0.272 | 0.0540 | 1.1 |
| 23 | 1.73 | 11.6 | 0.291 | 0.0547 | 1.3 |
| 24 | 1.76 | 11.6 | 0.260 | 0.0558 | 1.0 |
| 25 | 1.78 | 11.6 | 0.267 | 0.0560 | 1.1 |
| 26 | 1.80 | 11.6 | 0.234 | 0.0560 | 0.8 |
| 27 | 1.83 | 11.6 | 0.207 | 0.0567 | 0.6 |
| 28 | 1.85 | 11.6 | 0.216 | 0.0561 | 0.6 |
| 29 | 1.88 | 11.6 | 0.210 | 0.0584 | 0.6 |
| 30 | 1.90 | 11.6 | 0.226 | 0.0581 | 0.7 |
| 31 | 1.93 | 11.6 | 0.217 | 0.0597 | 0.6 |
| 32 | 1.95 | 11.6 | 0.212 | 0.0640 | 0.5 |
| 33 | 1.97 | 11.6 | 0.244 | 0.0601 | 0.8 |
| 34 | 2.00 | 11.6 | 0.251 | 0.0609 | 0.8 |
| 35 | 2.02 | 11.6 | 0.222 | 0.0626 | 0.6 |
| 36 | 2.04 | 11.6 | 0.217 | 0.0631 | 0.5 |
| 37 | 2.06 | 11.5 | 0.244 | 0.0617 | 0.7 |
| 38 | 2.09 | 11.5 | 0.237 | 0.0622 | 0.7 |
| 39 | 2.11 | 11.5 | 0.215 | 0.0642 | 0.5 |
| 40 | 2.13 | 11.5 | 0.235 | 0.0637 | 0.6 |
| 41 | 2.16 | 11.5 | 0.231 | 0.0668 | 0.6 |
| 42 | 2.18 | 11.5 | 0.260 | 0.0678 | 0.8 |
| 43 | 2.20 | 11.5 | 0.236 | 0.0688 | 0.7 |
| 44 | 2.23 | 11.5 | 0.234 | 0.0677 | 0.6 |
| 45 | 2.25 | 11.5 | 0.252 | 0.0673 | 0.8 |
| 46 | 2.27 | 11.5 | 0.218 | 0.0688 | 0.6 |
| 47 | 2.30 | 11.5 | 0.234 | 0.0686 | 0.7 |
| 48 | 2.32 | 11.5 | 0.257 | 0.0719 | 0.7 |
| 49 | 2.35 | 11.5 | 0.197 | 0.0697 | 0.4 |
| 50 | 2.37 | 11.5 | 0.205 | 0.0748 | 0.4 |
| 51 | 2.39 | 11.5 | 0.200 | 0.0726 | 0.4 |
| 52 | 2.41 | 11.5 | 0.206 | 0.0723 | 0.4 |
| 53 | 2.43 | 11.5 | 0.182 | 0.0709 | 0.3 |
| 54 | 2.46 | 11.5 | 0.193 | 0.0708 | 0.4 |
| 55 | 2.48 | 11.5 | 0.192 | 0.0695 | 0.4 |
| 56 | 2.50 | 11.5 | 0.194 | 0.0701 | 0.4 |
| 57 | 2.52 | 11.5 | 0.203 | 0.0715 | 0.5 |
| 58 | 2.54 | 11.5 | 0.203 | 0.0691 | 0.4 |
| 59 | 2.57 | 11.5 | 0.193 | 0.0715 | 0.4 |
| 60 | 2.59 | 11.5 | 0.190 | 0.0704 | 0.4 |
| 61 | 2.61 | 11.5 | 0.178 | 0.0709 | 0.3 |
| 62 | 2.63 | 11.5 | 0.192 | 0.0700 | 0.4 |
| 63 | 2.65 | 11.5 | 0.193 | 0.0703 | 0.4 |
| 64 | 2.68 | 11.5 | 0.171 | 0.0689 | 0.3 |
| 65 | 2.70 | 11.5 | 0.196 | 0.0664 | 0.4 |
| 66 | 2.72 | 11.5 | 0.188 | 0.0671 | 0.4 |
| 67 | 2.75 | 11.5 | 0.221 | 0.0682 | 0.6 |
| 68 | 2.77 | 11.5 | 0.199 | 0.0675 | 0.4 |
| 69 | 2.80 | 11.5 | 0.195 | 0.0677 | 0.4 |
| 70 | 2.83 | 11.5 | 0.195 | 0.0668 | 0.4 |
| 71 | 2.85 | 11.5 | 0.184 | 0.0664 | 0.4 |
| 72 | 2.87 | 11.5 | 0.202 | 0.0677 | 0.4 |
| 73 | 2.90 | 11.4 | 0.200 | 0.0698 | 0.4 |
| 74 | 2.92 | 11.4 | 0.190 | 0.0713 | 0.4 |
| 75 | 2.94 | 11.4 | 0.185 | 0.0733 | 0.4 |
| 76 | 2.97 | 11.4 | 0.183 | 0.0732 | 0.4 |
| 77 | 2.99 | 11.4 | 0.186 | 0.0750 | 0.3 |
| 78 | 3.01 | 11.4 | 0.185 | 0.0745 | 0.4 |
| 79 | 3.04 | 11.4 | 0.204 | 0.0742 | 0.4 |
| 80 | 3.06 | 11.4 | 0.200 | 0.0764 | 0.4 |
| 81 | 3.09 | 11.4 | 0.208 | 0.0760 | 0.4 |
| 82 | 3.12 | 11.4 | 0.219 | 0.0751 | 0.5 |
| 83 | 3.15 | 11.4 | 0.227 | 0.0764 | 0.5 |
| 84 | 3.17 | 11.4 | 0.213 | 0.0776 | 0.4 |
| 85 | 3.20 | 11.4 | 0.211 | 0.0769 | 0.4 |
| 86 | 3.23 | 11.4 | 0.255 | 0.0778 | 0.6 |
| 87 | 3.26 | 11.4 | 0.230 | 0.0768 | 0.5 |
| 88 | 3.31 | 11.4 | 0.295 | 0.0766 | 0.9 |
| 89 | 3.33 | 11.4 | 0.289 | 0.0801 | 0.8 |
| 90 | 3.37 | 11.4 | 0.262 | 0.0785 | 0.6 |
| 91 | 3.41 | 11.4 | 0.270 | 0.0822 | 0.7 |
| 92 | 3.44 | 11.4 | 0.237 | 0.0807 | 0.6 |
| 93 | 3.48 | 11.4 | 0.200 | 0.0885 | 0.4 |
| 94 | 3.52 | 11.4 | 0.162 | 0.1059 | 0.2 |
| 95 | 3.56 | 11.3 | 0.150 | 0.1082 | 0.2 |
| 96 | 3.61 | 11.3 | 0.172 | 0.1161 | 0.2 |
| 97 | 3.65 | 11.3 | 0.117 | 0.1205 | 0.1 |
| 98 | 3.67 | 11.3 | 0.092 | 0.1263 | 0.0 |
| 99 | 3.72 | 11.3 | 0.067 | 0.1483 | 0.0 |
| 100 | 3.74 | 11.3 | 0.078 | 0.1429 | 0.0 |
| 101 | 3.78 | 11.3 | 0.066 | 0.1405 | 0.0 |
| 102 | 3.79 | 11.3 | 0.068 | 0.1367 | 0.0 |
| 103 | 3.81 | 11.3 | 0.082 | 0.1401 | 0.0 |
| 104 | 3.83 | 11.3 | 0.090 | 0.1420 | 0.0 |
| 105 | 3.85 | 11.3 | 0.084 | 0.1386 | 0.0 |
| 106 | 3.88 | 11.3 | 0.047 | 0.1432 | 0.0 |
| 107 | 3.90 | 11.3 | 0.050 | 0.1397 | 0.0 |
| 108 | 3.92 | 11.3 | 0.044 | 0.1494 | 0.0 |
| 109 | 3.95 | 11.3 | 0.053 | 0.1394 | 0.0 |
| 110 | 4.00 | 11.3 | 0.051 | 0.1494 | 0.0 |
| 111 | 4.01 | 11.3 | 0.050 | 0.1554 | 0.0 |
| 112 | 4.05 | 11.3 | 0.055 | 0.1566 | 0.0 |
| 113 | 4.29 | 11.2 | 0.019 | 0.2261 | 0.0 |
| 114 | 4.31 | 11.2 | 0.041 | 0.1779 | 0.0 |
| 115 | 4.34 | 11.2 | 0.058 | 0.1498 | 0.0 |
| 116 | 4.37 | 11.2 | 0.054 | 0.1323 | 0.0 |
| 117 | 4.38 | 11.2 | 0.042 | 0.1636 | 0.0 |
| 118 | 4.41 | 11.2 | 0.042 | 0.1328 | 0.0 |
| 119 | 4.45 | 11.2 | 0.026 | 0.1560 | 0.0 |
| 120 | 4.46 | 11.2 | 0.031 | 0.1666 | 0.0 |
| 121 | 4.47 | 11.2 | 0.034 | 0.1538 | 0.0 |
| 122 | 4.50 | 11.2 | 0.059 | 0.1310 | 0.0 |
| 123 | 4.52 | 11.2 | 0.064 | 0.1253 | 0.0 |
| 124 | 4.53 | 11.2 | 0.058 | 0.1274 | 0.0 |
| 125 | 4.56 | 11.2 | 0.037 | 0.1790 | 0.0 |
| 126 | 4.57 | 11.1 | 0.029 | 0.1631 | 0.0 |
| 127 | 4.59 | 11.1 | 0.033 | 0.1460 | 0.0 |
| 128 | 4.63 | 11.1 | 0.038 | 0.1378 | 0.0 |
| 129 | 4.66 | 11.1 | 0.041 | 0.1450 | 0.0 |
| 130 | 4.67 | 11.1 | 0.043 | 0.1295 | 0.0 |
| 131 | 4.69 | 11.1 | 0.037 | 0.1328 | 0.0 |
| 132 | 4.71 | 11.1 | 0.064 | 0.1198 | 0.0 |
| 133 | 4.73 | 11.1 | 0.037 | 0.1382 | 0.0 |
| 134 | 4.75 | 11.1 | 0.053 | 0.1075 | 0.0 |
| 135 | 4.77 | 11.1 | 0.060 | 0.1111 | 0.0 |
| 136 | 4.81 | 11.1 | 0.037 | 0.1169 | 0.0 |
| 137 | 4.83 | 11.1 | 0.063 | 0.1031 | 0.0 |
| 138 | 4.85 | 11.1 | 0.048 | 0.1067 | 0.0 |
| 139 | 4.90 | 11.1 | 0.037 | 0.1495 | 0.0 |
| 140 | 4.93 | 11.1 | 0.054 | 0.1257 | 0.0 |
| 141 | 4.96 | 11.1 | 0.048 | 0.1267 | 0.0 |
| 142 | 4.98 | 11.1 | 0.039 | 0.1224 | 0.0 |
| 143 | 5.03 | 11.0 | 0.027 | 0.1743 | 0.0 |
| 144 | 5.20 | 11.0 | 0.029 | 0.5155 | 0.0 |

The heat capacity comes to 1.64 MJ/(m³ K), and the last column to 0.291 W/(m K). The mean mode moves at 0.21 km/s and has a width of 0.093 THz, against a mean spacing between branches of 5.21/144 = 0.036 THz. Weighted by the particle conductivity, the median speed is 1.49 km/s, the median lifetime 7.7 ps and the median mean free path 13 nm.

### The conductivity

Conductivities are in W/(m K). x, y and z are the Cartesian axes in which the conventional cell's unit vectors are a = (1.000, 0.000, 0.000), b = (0.456, 0.890, 0.003), c = (0.344, −0.050, 0.938).

| T (K) | xx | yy | zz | yz | xz | xy | Mean as particles | Mean between branches | Mean in total | Width ÷ frequency, capped at 100%, mean by heat capacity |
| --- | --- | --- | --- | --- | --- | --- | --- | --- | --- | --- |
| 50 | 2.662 | 2.477 | 1.635 | −0.038 | −0.028 | 0.160 | 2.144 | 0.114 | 2.258 | 0.5% |
| 100 | 1.337 | 1.222 | 0.860 | −0.009 | −0.014 | 0.067 | 0.920 | 0.219 | 1.140 | 1.0% |
| 150 | 0.998 | 0.904 | 0.660 | −0.002 | −0.011 | 0.043 | 0.594 | 0.260 | 0.854 | 1.5% |
| 200 | 0.837 | 0.754 | 0.565 | 0.001 | −0.009 | 0.032 | 0.440 | 0.278 | 0.718 | 1.9% |
| 300 | 0.675 | 0.603 | 0.469 | 0.003 | −0.007 | 0.021 | 0.291 | 0.291 | 0.582 | 2.9% |
| 400 | 0.589 | 0.524 | 0.418 | 0.004 | −0.006 | 0.015 | 0.217 | 0.293 | 0.510 | 3.9% |
| 500 | 0.534 | 0.474 | 0.385 | 0.005 | −0.005 | 0.012 | 0.174 | 0.291 | 0.465 | 4.8% |
| 600 | 0.495 | 0.439 | 0.362 | 0.005 | −0.005 | 0.010 | 0.145 | 0.287 | 0.432 | 5.8% |
| 750 | 0.452 | 0.402 | 0.337 | 0.004 | −0.004 | 0.008 | 0.116 | 0.281 | 0.397 | 7.3% |
| 900 | 0.422 | 0.375 | 0.318 | 0.004 | −0.003 | 0.007 | 0.096 | 0.275 | 0.372 | 8.7% |

At 300 K the principal values are 0.468, 0.597 and 0.681, and the terms between branches give 50% of the mean. From 300 to 600 K the mean goes as T to the power −0.43, where particles with a classical heat capacity would give −1. The value at 50 K hangs on few modes, and is the least sure.

With the heat capacity C, the mean conductivity gives the diffusivity κ/C, which sets how fast a change of temperature spreads, and the effusivity √(κC), which sets how much heat a surface takes up.

| T (K) | κ (W/(m K)) | C (MJ/(m³ K)) | Diffusivity (mm²/s) | Effusivity (W √s/(m² K)) |
| --- | --- | --- | --- | --- |
| 100 | 1.14 | 1.40 | 0.816 | 1260 |
| 300 | 0.582 | 1.64 | 0.355 | 980 |
| 600 | 0.432 | 1.67 | 0.259 | 850 |

### Which phonons carry it

| Frequency (THz) | Particle conductivity at 300 K (mW/(m K)) |
| --- | --- |
| 0.00 to 0.26 | 0.0 |
| 0.26 to 0.52 | 69.7 |
| 0.52 to 0.78 | 98.3 |
| 0.78 to 1.04 | 29.1 |
| 1.04 to 1.30 | 24.1 |
| 1.30 to 1.56 | 20.3 |
| 1.56 to 1.82 | 13.4 |
| 1.82 to 2.09 | 7.2 |
| 2.09 to 2.35 | 7.1 |
| 2.35 to 2.61 | 5.1 |
| 2.61 to 2.87 | 4.5 |
| 2.87 to 3.13 | 4.1 |
| 3.13 to 3.39 | 4.9 |
| 3.39 to 3.65 | 2.3 |
| 3.65 to 3.91 | 0.3 |
| 3.91 to 4.17 | 0.1 |
| 4.17 to 4.43 | 0.1 |
| 4.43 to 4.69 | 0.1 |
| 4.69 to 4.95 | 0.2 |
| 4.95 to 5.21 | 0.0 |

| Mean free path up to (nm) | Share of the particle conductivity |
| --- | --- |
| 0.24 | 0.5% |
| 0.48 | 2.8% |
| 0.96 | 11.9% |
| 1.9 | 21.5% |
| 3.9 | 32.6% |
| 7.7 | 42.1% |
| 15 | 55.9% |
| 31 | 68.4% |
| 62 | 91.8% |

Walls a distance L apart add a rate of about v/L to each mode. This is the mean conductivity with them, taking the terms between branches as unchanged, beside that of an isotopically pure crystal.

| T (K) | Large crystal | L = 10 nm | L = 30 nm | L = 100 nm | L = 1,000 nm | No isotopes |
| --- | --- | --- | --- | --- | --- | --- |
| 100 | 1.14 | 0.502 | 0.652 | 0.833 | 1.08 | 1.14 |
| 300 | 0.582 | 0.435 | 0.487 | 0.536 | 0.576 | 0.582 |
| 600 | 0.432 | 0.376 | 0.400 | 0.419 | 0.430 | 0.432 |

### Convergence

At 300 K, as means over directions in W/(m K):

| Run | Wave vectors | Range of the constants (Å) | As particles | Between branches | Total |
| --- | --- | --- | --- | --- | --- |
| Main | 90 | 6.14 | 0.291 | 0.291 | 0.582 |
| Coarser mesh | 48 | 6.14 | 0.232 | 0.295 | 0.527 |
| Coarser mesh and shorter range | 48 | 5.03 | 0.276 | 0.293 | 0.569 |

The runs' differences give an error bar on the mean at 300 K. Where the finer mesh gives more, what a mesh misses is taken to go as its spacing.

| Source | Arithmetic | Change (W/(m K)) |
| --- | --- | --- |
| Mesh, carried on to an endless one | (0.582 − 0.527)/(∛(90/48) − 1) | 0.236 |
| Range of the constants | 0.569 − 0.527 | 0.042 |

The root of the sum of their squares is 0.240 W/(m K).

A finite mesh misses the longest sound waves, and relaxation times treat collisions that keep the crystal momentum as if they resisted the flow. Both tend to make the value too low, and leaving out four-phonon scattering and defects makes it too high.

## The polymorph's values

| T (K) | Mean over directions (W/(m K)) | Share from coherence between branches | Spread among orderings |
| --- | --- | --- | --- |
| 100 | 1.58 | 11% | 0.33 |
| 200 | 0.904 | 25% | 0.14 |
| 300 | 0.691 | 35% | 0.080 |
| 600 | 0.476 | 53% | 0.032 |
| 900 | 0.398 | 63% | 0.020 |

At 300 K the mean is 0.69 ± 0.19 W/(m K). That bar is the mean's alone, and covers the mesh and the range of the third-order constants, but those constants weren't tested against DFT for ordering F1-1 or ordering F1-50. It doesn't cover the harmonic supercell's size, four-phonon scattering, the shift of frequencies with temperature or defects, which may matter more.

At 300 K ordering F1-1 conducts 0.796, 0.870 and 0.586 W/(m K) along its conventional axes a, b and c. Half of its particle part comes from mean free paths under 11 nm, and grains of 30 nm would bring the average over the orderings down to 0.542 W/(m K).

The error bar is the weighted mean of the orderings' own, which are 0.157 for ordering F1-1 and 0.240 for ordering F1-50. A screw axis or glide plane pairs bands on the zone's faces. Where the mesh has points there, their heat can be counted as coherence, so that share may be too high and the particle part too low. The total is hardly affected, but the figures for grains and free paths rest on the particle part. In ordering F1-1 a shorter range for the third-order constants changes the value by 15%, so it isn't converged in that range. This is the lattice's part alone. If it is a metal, as in the DFT that relaxed it, the electrons carry heat too and scatter the phonons, and both are left out. The potential has no spins, so magnetic order, its heat capacity and its coupling to the lattice are left out. For Ce in ordering F1-1 45% of the rms force isn't harmonic at 600 K, so that element's motion is rough from there. For Ce in ordering F1-50 40% of the rms force isn't harmonic at 600 K, so that element's motion is rough from there. The values are for a perfect crystal, and assume that the phase survives at each temperature.


